# Optical properties: Li2Pb3XeO9, polymorph S74 (part 2 of 2)

Calculated with VASP (r²SCAN+rVV10, r²SCAN and HSE06).

The nominal charges in Li2Pb3XeO9 are Li +1, Pb +4, Xe +4 and O -2.

Every transition under 30 eV was moved up by the 0.560 eV that brings the gap to HSE06's, with its dipole kept, and ε₁ was found again. That takes the mean static permittivity from 5.56 to 4.37, with principal values from 3.93 to 4.99.

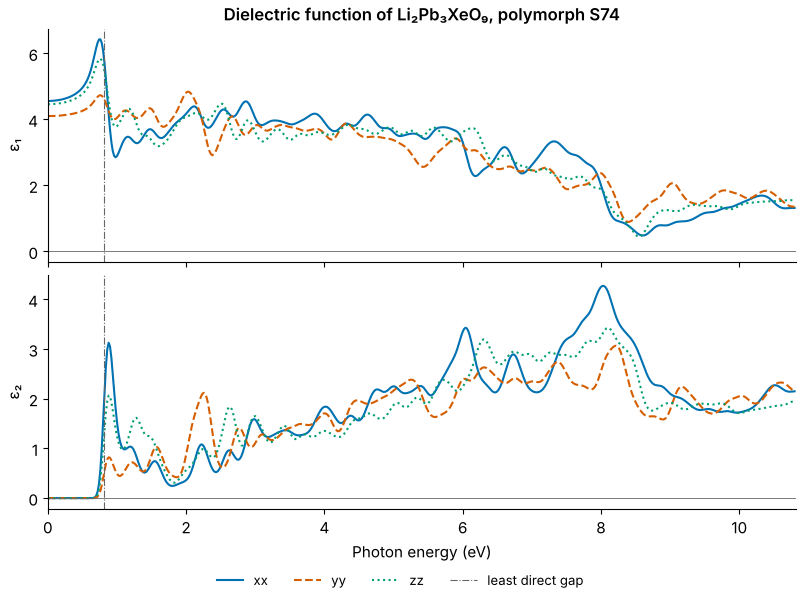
The real (top) and imaginary (bottom) diagonal parts of the dielectric tensor from independent transitions in r²SCAN+rVV10, moved up by 0.56 eV to HSE06's gap, smoothed by 0.05 eV.

The table gives the tensor that results, in the axes above, each value as a mean over 0.02 eV. The complex index is n + ik = √ε, the absorption coefficient is α = 4πk/λ, and the reflectance face on is |(√ε − 1)/(√ε + 1)|². In the table n, k and α are those of the mean of the tensor's diagonal, and R is the mean over its three principal polarisations.

| Energy (eV) | ε₁ xx | ε₁ yy | ε₁ zz | ε₁ xy | ε₁ xz | ε₁ yz | ε₂ xx | ε₂ yy | ε₂ zz | ε₂ xy | ε₂ xz | ε₂ yz | n | k | α (1/µm) | R (%) |
| --- | --- | --- | --- | --- | --- | --- | --- | --- | --- | --- | --- | --- | --- | --- | --- | --- |
| 0.0 | 4.56 | 4.10 | 4.46 | -0.22 | 0.33 | -0.30 | 0.00 | 0.00 | 0.00 | 0.00 | 0.00 | 0.00 | 2.091 | 0.000 | 0.00 | 12.4 |
| 0.1 | 4.57 | 4.11 | 4.47 | -0.23 | 0.33 | -0.31 | 0.00 | 0.00 | 0.00 | 0.00 | 0.00 | 0.00 | 2.093 | 0.000 | 0.00 | 12.4 |
| 0.2 | 4.60 | 4.12 | 4.50 | -0.24 | 0.35 | -0.31 | 0.00 | 0.00 | 0.00 | 0.00 | 0.00 | 0.00 | 2.099 | 0.000 | 0.00 | 12.5 |
| 0.3 | 4.66 | 4.15 | 4.55 | -0.26 | 0.38 | -0.33 | 0.00 | 0.00 | 0.00 | 0.00 | 0.00 | 0.00 | 2.110 | 0.000 | 0.00 | 12.7 |
| 0.4 | 4.77 | 4.19 | 4.63 | -0.29 | 0.43 | -0.36 | 0.00 | 0.00 | 0.00 | 0.00 | 0.00 | 0.00 | 2.128 | 0.000 | 0.00 | 12.9 |
| 0.5 | 4.94 | 4.25 | 4.76 | -0.35 | 0.52 | -0.42 | 0.00 | 0.00 | 0.00 | 0.00 | 0.00 | 0.00 | 2.157 | 0.000 | 0.00 | 13.3 |
| 0.6 | 5.28 | 4.37 | 5.01 | -0.47 | 0.71 | -0.54 | 0.00 | 0.00 | 0.00 | 0.00 | 0.00 | 0.00 | 2.211 | 0.000 | 0.00 | 14.1 |
| 0.7 | 6.19 | 4.64 | 5.64 | -0.81 | 1.24 | -0.87 | 0.00 | 0.00 | 0.00 | 0.00 | 0.00 | 0.00 | 2.343 | 0.000 | 0.00 | 15.7 |
| 0.8 | 6.64 | 4.81 | 6.01 | -0.97 | 1.48 | -1.01 | 0.00 | 0.00 | 0.00 | 0.00 | 0.00 | 0.00 | 2.413 | 0.000 | 0.00 | 16.6 |
| 0.9 | 3.23 | 4.03 | 3.99 | 0.35 | -0.65 | 0.42 | 3.55 | 0.94 | 2.34 | -1.38 | 2.23 | -1.42 | 2.017 | 0.564 | 5.15 | 17.4 |
| 1.0 | 2.79 | 4.01 | 3.74 | 0.56 | -1.17 | 0.75 | 1.28 | 0.41 | 1.11 | -0.51 | 0.99 | -0.49 | 1.891 | 0.247 | 2.50 | 12.8 |
| 1.1 | 3.43 | 4.32 | 4.16 | 0.32 | -1.41 | 0.78 | 0.90 | 0.49 | 0.89 | -0.38 | 0.32 | -0.02 | 2.002 | 0.190 | 2.12 | 11.9 |
| 1.2 | 3.48 | 4.18 | 4.43 | 0.47 | -0.86 | 0.32 | 1.13 | 0.78 | 1.42 | -0.54 | -0.65 | 0.57 | 2.026 | 0.274 | 3.34 | 12.3 |
| 1.3 | 3.19 | 4.00 | 3.68 | 0.72 | -0.03 | -0.22 | 0.74 | 0.62 | 1.71 | -0.18 | -0.45 | 0.29 | 1.922 | 0.266 | 3.51 | 11.0 |
| 1.4 | 3.57 | 4.20 | 3.53 | 0.59 | 0.12 | -0.22 | 0.43 | 0.47 | 1.19 | 0.06 | -0.11 | 0.01 | 1.949 | 0.179 | 2.54 | 10.7 |
| 1.5 | 3.78 | 4.43 | 3.37 | 0.48 | 0.08 | -0.04 | 0.74 | 0.89 | 1.30 | 0.30 | 0.22 | 0.02 | 1.980 | 0.247 | 3.75 | 11.5 |
| 1.6 | 3.40 | 3.86 | 3.14 | 0.13 | -0.20 | -0.21 | 0.72 | 1.09 | 0.84 | 0.32 | 0.24 | 0.11 | 1.877 | 0.235 | 3.81 | 10.0 |
| 1.7 | 3.48 | 3.75 | 3.30 | 0.05 | -0.26 | -0.21 | 0.32 | 0.60 | 0.52 | 0.11 | 0.14 | -0.06 | 1.878 | 0.128 | 2.21 | 9.5 |
| 1.8 | 3.78 | 4.02 | 3.59 | 0.12 | -0.31 | -0.18 | 0.22 | 0.45 | 0.28 | 0.04 | 0.05 | -0.04 | 1.951 | 0.081 | 1.48 | 10.4 |
| 1.9 | 3.98 | 4.37 | 3.98 | 0.17 | -0.27 | -0.22 | 0.30 | 0.38 | 0.37 | 0.06 | -0.07 | -0.09 | 2.029 | 0.086 | 1.66 | 11.6 |
| 2.0 | 4.15 | 4.91 | 4.07 | 0.19 | -0.18 | -0.17 | 0.34 | 0.82 | 0.58 | 0.12 | -0.10 | -0.18 | 2.097 | 0.138 | 2.80 | 12.7 |
| 2.1 | 4.46 | 4.71 | 4.18 | 0.17 | -0.15 | -0.07 | 0.58 | 1.62 | 0.68 | 0.16 | -0.08 | -0.17 | 2.122 | 0.226 | 4.81 | 13.4 |
| 2.2 | 4.21 | 4.29 | 4.20 | 0.17 | -0.15 | -0.04 | 1.19 | 1.98 | 0.99 | 0.24 | -0.12 | -0.12 | 2.084 | 0.333 | 7.42 | 13.4 |
| 2.3 | 3.66 | 3.25 | 3.92 | -0.03 | -0.07 | -0.04 | 0.90 | 2.22 | 0.96 | 0.33 | -0.13 | -0.10 | 1.931 | 0.352 | 8.21 | 11.8 |
| 2.4 | 3.88 | 2.80 | 4.16 | -0.12 | -0.08 | 0.00 | 0.48 | 1.03 | 0.74 | 0.10 | -0.05 | -0.07 | 1.912 | 0.197 | 4.79 | 10.3 |
| 2.5 | 4.31 | 3.44 | 4.56 | 0.03 | -0.13 | 0.01 | 0.58 | 0.57 | 1.13 | 0.03 | -0.10 | 0.01 | 2.035 | 0.188 | 4.75 | 11.9 |
| 2.6 | 4.25 | 3.98 | 4.24 | 0.12 | -0.07 | -0.08 | 1.05 | 0.67 | 1.92 | 0.11 | -0.17 | 0.17 | 2.061 | 0.295 | 7.77 | 13.0 |
| 2.7 | 4.00 | 4.17 | 3.27 | 0.11 | -0.01 | -0.36 | 0.81 | 1.30 | 1.65 | 0.27 | -0.13 | 0.04 | 1.977 | 0.317 | 8.66 | 12.0 |
| 2.8 | 4.46 | 3.55 | 3.64 | -0.08 | -0.03 | -0.25 | 0.76 | 1.46 | 0.89 | 0.36 | -0.14 | -0.22 | 1.988 | 0.260 | 7.39 | 11.7 |
| 2.9 | 4.61 | 3.54 | 4.11 | -0.27 | 0.06 | -0.04 | 1.40 | 1.00 | 1.39 | 0.26 | -0.19 | -0.22 | 2.044 | 0.309 | 9.07 | 12.7 |
| 3.0 | 3.98 | 3.89 | 3.59 | -0.31 | 0.13 | 0.02 | 1.67 | 1.08 | 1.75 | 0.06 | -0.08 | -0.01 | 1.990 | 0.376 | 11.44 | 12.4 |
| 3.1 | 3.79 | 3.72 | 3.27 | -0.23 | 0.11 | -0.16 | 1.28 | 1.36 | 1.37 | -0.04 | 0.01 | 0.04 | 1.927 | 0.347 | 10.91 | 11.3 |
| 3.2 | 3.95 | 3.65 | 3.48 | -0.13 | 0.04 | -0.21 | 1.21 | 1.15 | 1.07 | -0.11 | 0.05 | -0.04 | 1.943 | 0.294 | 9.52 | 11.1 |
| 3.3 | 3.98 | 3.80 | 3.75 | -0.06 | -0.03 | -0.26 | 1.31 | 1.19 | 1.23 | -0.04 | 0.03 | -0.12 | 1.985 | 0.313 | 10.45 | 11.8 |
| 3.4 | 3.94 | 3.86 | 3.61 | -0.13 | -0.02 | -0.16 | 1.37 | 1.33 | 1.51 | -0.04 | -0.08 | -0.24 | 1.982 | 0.354 | 12.20 | 12.1 |
| 3.5 | 3.83 | 3.74 | 3.30 | -0.05 | 0.09 | -0.05 | 1.36 | 1.42 | 1.32 | -0.18 | -0.01 | -0.17 | 1.936 | 0.352 | 12.50 | 11.4 |
| 3.6 | 3.89 | 3.75 | 3.55 | 0.11 | -0.02 | -0.07 | 1.25 | 1.48 | 1.14 | -0.07 | 0.07 | -0.10 | 1.960 | 0.329 | 12.01 | 11.6 |
| 3.7 | 3.98 | 3.64 | 3.55 | 0.09 | -0.05 | -0.12 | 1.28 | 1.48 | 1.33 | 0.05 | -0.04 | -0.10 | 1.961 | 0.347 | 13.03 | 11.7 |
| 3.8 | 4.15 | 3.68 | 3.51 | -0.01 | 0.04 | -0.13 | 1.35 | 1.46 | 1.22 | 0.09 | -0.06 | -0.17 | 1.973 | 0.340 | 13.10 | 11.9 |
| 3.9 | 4.19 | 3.74 | 3.65 | -0.03 | 0.08 | -0.04 | 1.67 | 1.57 | 1.27 | 0.05 | 0.04 | -0.16 | 2.000 | 0.376 | 14.87 | 12.5 |
| 4.0 | 3.92 | 3.58 | 3.57 | -0.07 | -0.01 | -0.06 | 1.88 | 1.75 | 1.38 | 0.04 | 0.10 | -0.07 | 1.967 | 0.425 | 17.22 | 12.4 |
| 4.1 | 3.64 | 3.32 | 3.52 | -0.03 | -0.13 | -0.17 | 1.77 | 1.58 | 1.28 | -0.05 | 0.08 | -0.12 | 1.912 | 0.403 | 16.77 | 11.5 |
| 4.2 | 3.65 | 3.58 | 3.62 | 0.02 | -0.14 | -0.13 | 1.50 | 1.26 | 1.22 | 0.03 | -0.10 | -0.20 | 1.933 | 0.342 | 14.58 | 11.3 |
| 4.3 | 3.93 | 3.94 | 3.84 | -0.03 | 0.00 | -0.07 | 1.55 | 1.58 | 1.29 | 0.00 | -0.10 | -0.23 | 2.010 | 0.367 | 15.98 | 12.6 |
| 4.4 | 3.77 | 3.78 | 3.83 | 0.06 | -0.02 | 0.04 | 1.71 | 1.94 | 1.57 | -0.02 | -0.04 | -0.26 | 1.995 | 0.436 | 19.44 | 12.9 |
| 4.5 | 3.90 | 3.52 | 3.70 | 0.10 | -0.03 | 0.16 | 1.50 | 1.98 | 1.59 | 0.09 | -0.09 | -0.08 | 1.972 | 0.429 | 19.55 | 12.6 |
| 4.6 | 4.19 | 3.46 | 3.72 | 0.01 | 0.05 | -0.02 | 1.76 | 1.89 | 1.69 | 0.19 | -0.09 | 0.10 | 1.997 | 0.445 | 20.75 | 13.0 |
| 4.7 | 4.06 | 3.48 | 3.54 | -0.16 | 0.04 | -0.19 | 2.17 | 1.91 | 1.70 | 0.14 | -0.01 | -0.04 | 1.982 | 0.486 | 23.17 | 13.1 |
| 4.8 | 3.73 | 3.47 | 3.59 | -0.13 | -0.04 | -0.13 | 2.19 | 1.99 | 1.57 | -0.05 | 0.02 | -0.10 | 1.959 | 0.490 | 23.82 | 12.9 |
| 4.9 | 3.76 | 3.42 | 3.76 | 0.02 | -0.08 | -0.21 | 2.11 | 2.06 | 1.64 | -0.02 | -0.09 | -0.12 | 1.972 | 0.491 | 24.36 | 13.1 |
| 5.0 | 3.62 | 3.39 | 3.75 | 0.01 | 0.03 | -0.17 | 2.31 | 2.17 | 1.91 | 0.02 | -0.17 | -0.31 | 1.969 | 0.541 | 27.43 | 13.5 |
| 5.1 | 3.46 | 3.26 | 3.51 | 0.10 | 0.09 | 0.08 | 2.12 | 2.25 | 1.90 | 0.06 | -0.04 | -0.29 | 1.925 | 0.543 | 28.09 | 13.1 |
| 5.2 | 3.56 | 3.14 | 3.63 | 0.00 | -0.02 | 0.05 | 2.12 | 2.37 | 1.78 | 0.27 | -0.08 | -0.08 | 1.932 | 0.540 | 28.48 | 13.2 |
| 5.3 | 3.59 | 2.82 | 3.66 | -0.23 | 0.11 | -0.04 | 2.17 | 2.40 | 2.04 | 0.13 | -0.14 | -0.08 | 1.920 | 0.574 | 30.82 | 13.5 |
| 5.4 | 3.47 | 2.53 | 3.44 | -0.09 | 0.12 | -0.07 | 2.32 | 2.12 | 1.98 | -0.05 | -0.01 | -0.15 | 1.864 | 0.574 | 31.42 | 12.7 |
| 5.5 | 3.37 | 2.62 | 3.64 | 0.01 | 0.11 | 0.02 | 2.06 | 1.71 | 1.85 | 0.02 | -0.07 | -0.11 | 1.862 | 0.503 | 28.02 | 11.8 |
| 5.6 | 3.74 | 2.93 | 3.81 | 0.05 | 0.19 | -0.11 | 2.12 | 1.61 | 2.19 | 0.10 | 0.08 | -0.04 | 1.937 | 0.509 | 28.91 | 12.7 |
| 5.7 | 3.76 | 3.11 | 3.54 | -0.04 | 0.03 | -0.17 | 2.39 | 1.69 | 2.41 | 0.24 | 0.17 | -0.16 | 1.945 | 0.556 | 32.14 | 13.3 |
| 5.8 | 3.76 | 3.29 | 3.32 | -0.21 | -0.11 | -0.14 | 2.65 | 1.76 | 2.34 | 0.17 | 0.08 | -0.26 | 1.947 | 0.578 | 33.97 | 13.6 |
| 5.9 | 3.66 | 3.48 | 3.37 | -0.18 | -0.08 | -0.01 | 2.87 | 2.08 | 2.12 | 0.06 | -0.03 | -0.29 | 1.966 | 0.599 | 35.81 | 14.1 |
| 6.0 | 3.42 | 3.22 | 3.64 | -0.16 | -0.04 | 0.02 | 3.43 | 2.46 | 2.23 | 0.05 | -0.05 | -0.21 | 1.974 | 0.686 | 41.72 | 15.3 |
| 6.1 | 2.45 | 3.01 | 3.73 | -0.12 | -0.03 | -0.03 | 3.38 | 2.32 | 2.46 | 0.03 | -0.07 | -0.26 | 1.892 | 0.719 | 44.44 | 15.1 |
| 6.2 | 2.22 | 3.11 | 3.74 | -0.11 | 0.01 | 0.06 | 2.60 | 2.47 | 2.93 | 0.06 | -0.07 | -0.29 | 1.878 | 0.710 | 44.63 | 14.7 |
| 6.3 | 2.51 | 2.82 | 3.19 | -0.15 | -0.04 | 0.11 | 2.34 | 2.67 | 3.28 | 0.06 | -0.08 | -0.28 | 1.845 | 0.749 | 47.82 | 14.7 |
| 6.4 | 2.59 | 2.58 | 2.71 | -0.14 | 0.06 | 0.19 | 2.19 | 2.57 | 3.00 | 0.03 | -0.14 | -0.25 | 1.777 | 0.728 | 47.20 | 13.8 |
| 6.5 | 2.95 | 2.48 | 2.76 | -0.14 | 0.06 | 0.21 | 2.09 | 2.42 | 2.66 | 0.04 | -0.04 | -0.14 | 1.784 | 0.670 | 44.15 | 13.1 |
| 6.6 | 3.23 | 2.51 | 2.95 | -0.11 | 0.01 | 0.23 | 2.44 | 2.29 | 2.73 | 0.01 | -0.09 | -0.13 | 1.832 | 0.678 | 45.34 | 13.6 |
| 6.7 | 2.96 | 2.62 | 2.85 | -0.02 | 0.06 | 0.27 | 2.95 | 2.39 | 2.96 | 0.12 | -0.15 | 0.01 | 1.838 | 0.753 | 51.15 | 14.7 |
| 6.8 | 2.38 | 2.40 | 2.60 | -0.24 | 0.17 | 0.11 | 2.79 | 2.42 | 2.93 | 0.28 | -0.15 | 0.13 | 1.750 | 0.775 | 53.44 | 14.3 |
| 6.9 | 2.36 | 2.47 | 2.61 | -0.40 | 0.21 | -0.02 | 2.32 | 2.27 | 2.87 | 0.03 | 0.01 | 0.02 | 1.731 | 0.718 | 50.25 | 13.3 |
| 7.0 | 2.62 | 2.46 | 2.41 | -0.21 | 0.11 | 0.02 | 2.14 | 2.38 | 2.92 | -0.06 | 0.07 | -0.07 | 1.735 | 0.715 | 50.75 | 13.2 |
| 7.1 | 2.87 | 2.45 | 2.44 | -0.20 | 0.00 | 0.12 | 2.12 | 2.30 | 2.69 | 0.07 | 0.05 | -0.06 | 1.746 | 0.679 | 48.83 | 12.8 |
| 7.2 | 3.18 | 2.57 | 2.55 | -0.34 | -0.04 | 0.11 | 2.24 | 2.45 | 2.89 | 0.08 | -0.12 | 0.07 | 1.804 | 0.701 | 51.13 | 13.8 |
| 7.3 | 3.36 | 2.44 | 2.31 | -0.38 | 0.16 | 0.03 | 2.61 | 2.68 | 2.94 | -0.06 | -0.16 | 0.09 | 1.811 | 0.757 | 56.00 | 14.8 |
| 7.4 | 3.28 | 2.11 | 2.28 | -0.33 | 0.16 | -0.03 | 3.01 | 2.79 | 2.87 | -0.06 | -0.05 | 0.10 | 1.791 | 0.806 | 60.47 | 15.3 |
| 7.5 | 3.03 | 1.84 | 2.21 | -0.44 | 0.18 | -0.14 | 3.22 | 2.50 | 2.90 | -0.15 | -0.07 | 0.07 | 1.743 | 0.823 | 62.60 | 15.2 |
| 7.6 | 2.93 | 1.94 | 2.20 | -0.32 | 0.20 | -0.14 | 3.26 | 2.29 | 2.81 | -0.26 | 0.02 | -0.07 | 1.733 | 0.804 | 61.92 | 14.6 |
| 7.7 | 2.87 | 2.02 | 2.31 | -0.32 | 0.12 | -0.04 | 3.52 | 2.28 | 2.94 | -0.28 | -0.02 | -0.02 | 1.757 | 0.829 | 64.72 | 15.1 |
| 7.8 | 2.64 | 2.01 | 2.13 | -0.23 | 0.22 | -0.17 | 3.64 | 2.22 | 3.20 | -0.33 | -0.09 | 0.05 | 1.737 | 0.870 | 68.81 | 15.6 |
| 7.9 | 2.58 | 2.24 | 1.91 | -0.24 | 0.37 | -0.29 | 3.94 | 2.16 | 3.11 | -0.37 | -0.05 | -0.11 | 1.737 | 0.883 | 70.71 | 15.9 |
| 8.0 | 2.03 | 2.45 | 1.94 | 0.01 | 0.49 | -0.17 | 4.31 | 2.56 | 3.23 | -0.44 | 0.23 | -0.28 | 1.751 | 0.961 | 77.94 | 17.5 |
| 8.1 | 1.30 | 2.10 | 1.55 | 0.03 | 0.21 | -0.06 | 4.23 | 2.94 | 3.51 | -0.05 | 0.44 | -0.23 | 1.670 | 1.066 | 87.53 | 19.2 |
| 8.2 | 0.92 | 1.74 | 1.12 | -0.39 | 0.06 | -0.09 | 3.68 | 3.10 | 3.23 | -0.24 | 0.36 | -0.20 | 1.553 | 1.074 | 89.24 | 19.1 |
| 8.3 | 0.90 | 1.04 | 1.01 | -0.10 | -0.07 | -0.13 | 3.42 | 2.94 | 3.07 | -0.57 | 0.31 | -0.30 | 1.462 | 1.075 | 90.44 | 18.8 |
| 8.4 | 0.79 | 0.85 | 0.81 | 0.11 | -0.06 | 0.02 | 3.27 | 2.29 | 2.94 | -0.41 | 0.20 | -0.44 | 1.372 | 1.033 | 87.94 | 17.7 |
| 8.5 | 0.59 | 1.02 | 0.47 | 0.14 | -0.12 | 0.26 | 3.08 | 1.92 | 2.68 | -0.33 | 0.21 | -0.36 | 1.294 | 0.990 | 85.29 | 16.9 |
| 8.6 | 0.45 | 1.23 | 0.45 | 0.18 | -0.13 | 0.30 | 2.73 | 1.69 | 2.03 | -0.20 | 0.06 | -0.10 | 1.219 | 0.881 | 76.80 | 14.9 |
| 8.7 | 0.57 | 1.48 | 0.88 | 0.10 | 0.00 | 0.13 | 2.36 | 1.64 | 1.74 | -0.17 | 0.05 | -0.03 | 1.249 | 0.766 | 67.51 | 11.9 |
| 8.8 | 0.79 | 1.57 | 1.17 | 0.13 | 0.00 | 0.10 | 2.26 | 1.66 | 1.78 | -0.11 | 0.14 | -0.10 | 1.305 | 0.727 | 64.81 | 11.0 |
| 8.9 | 0.79 | 1.75 | 1.26 | 0.00 | -0.08 | 0.12 | 2.26 | 1.54 | 1.89 | -0.07 | 0.16 | -0.08 | 1.331 | 0.713 | 64.30 | 10.9 |
| 9.0 | 0.81 | 2.10 | 1.25 | -0.03 | -0.11 | 0.08 | 2.08 | 1.74 | 1.94 | -0.18 | 0.10 | -0.08 | 1.370 | 0.700 | 63.89 | 11.1 |
| 9.1 | 0.91 | 2.01 | 1.20 | 0.03 | -0.11 | 0.10 | 2.04 | 2.21 | 1.87 | -0.20 | 0.06 | -0.06 | 1.384 | 0.737 | 67.95 | 11.5 |
| 9.2 | 0.91 | 1.62 | 1.30 | 0.05 | -0.10 | 0.03 | 1.98 | 2.26 | 1.77 | -0.17 | 0.03 | -0.06 | 1.351 | 0.741 | 69.07 | 11.2 |
| 9.3 | 0.95 | 1.48 | 1.42 | 0.02 | -0.09 | 0.05 | 1.86 | 2.08 | 1.83 | -0.17 | -0.01 | -0.11 | 1.340 | 0.717 | 67.61 | 10.6 |
| 9.4 | 1.07 | 1.42 | 1.40 | 0.04 | -0.04 | 0.06 | 1.76 | 1.93 | 1.89 | -0.24 | -0.02 | -0.12 | 1.336 | 0.697 | 66.40 | 10.1 |
| 9.5 | 1.18 | 1.49 | 1.37 | 0.13 | -0.02 | 0.09 | 1.79 | 1.76 | 1.91 | -0.21 | -0.02 | -0.13 | 1.344 | 0.676 | 65.13 | 9.8 |
| 9.6 | 1.18 | 1.65 | 1.37 | 0.12 | 0.02 | 0.12 | 1.80 | 1.69 | 1.87 | -0.15 | -0.01 | -0.12 | 1.355 | 0.659 | 64.13 | 9.6 |
| 9.7 | 1.25 | 1.80 | 1.38 | 0.12 | 0.01 | 0.16 | 1.72 | 1.73 | 1.91 | -0.14 | 0.05 | -0.08 | 1.378 | 0.649 | 63.78 | 9.5 |
| 9.8 | 1.33 | 1.87 | 1.29 | 0.11 | -0.04 | 0.13 | 1.76 | 1.92 | 1.91 | -0.13 | 0.05 | -0.02 | 1.394 | 0.667 | 66.30 | 9.9 |
| 9.9 | 1.34 | 1.78 | 1.27 | 0.11 | -0.06 | 0.07 | 1.73 | 2.00 | 1.77 | -0.12 | 0.01 | 0.01 | 1.380 | 0.664 | 66.59 | 9.7 |
| 10.0 | 1.45 | 1.74 | 1.39 | 0.11 | -0.05 | 0.00 | 1.72 | 2.06 | 1.69 | -0.14 | -0.01 | -0.04 | 1.398 | 0.653 | 66.14 | 9.5 |
| 10.1 | 1.53 | 1.59 | 1.47 | 0.16 | -0.04 | 0.02 | 1.76 | 2.04 | 1.75 | -0.13 | -0.06 | -0.12 | 1.402 | 0.660 | 67.54 | 9.6 |
| 10.2 | 1.63 | 1.64 | 1.48 | 0.14 | 0.04 | 0.06 | 1.82 | 1.89 | 1.78 | -0.09 | -0.10 | -0.15 | 1.414 | 0.646 | 66.80 | 9.5 |
| 10.3 | 1.70 | 1.79 | 1.51 | 0.15 | 0.13 | 0.12 | 1.96 | 1.93 | 1.80 | -0.11 | -0.04 | -0.17 | 1.448 | 0.655 | 68.36 | 9.9 |
| 10.4 | 1.68 | 1.87 | 1.52 | 0.19 | 0.13 | 0.20 | 2.16 | 2.10 | 1.83 | -0.06 | 0.09 | -0.14 | 1.470 | 0.690 | 72.70 | 10.7 |
| 10.5 | 1.49 | 1.75 | 1.53 | 0.14 | 0.02 | 0.20 | 2.30 | 2.29 | 1.85 | -0.03 | 0.13 | -0.07 | 1.459 | 0.736 | 78.31 | 11.5 |
| 10.6 | 1.31 | 1.57 | 1.52 | 0.16 | -0.04 | 0.22 | 2.22 | 2.34 | 1.86 | -0.03 | 0.09 | -0.03 | 1.426 | 0.752 | 80.79 | 11.7 |
| 10.7 | 1.31 | 1.39 | 1.57 | 0.13 | -0.06 | 0.19 | 2.13 | 2.28 | 1.90 | 0.03 | 0.01 | 0.05 | 1.407 | 0.747 | 80.97 | 11.5 |
| 10.8 | 1.31 | 1.35 | 1.53 | 0.10 | 0.03 | 0.10 | 2.16 | 2.12 | 1.97 | -0.01 | -0.04 | 0.07 | 1.398 | 0.745 | 81.54 | 11.4 |
| 11.0 | 1.28 | 1.48 | 1.61 | 0.06 | 0.04 | 0.05 | 2.16 | 2.11 | 1.96 | 0.07 | 0.07 | -0.05 | 1.412 | 0.735 | 81.95 | 11.2 |
| 11.5 | 1.19 | 1.12 | 1.22 | 0.04 | -0.06 | 0.11 | 2.05 | 2.20 | 2.19 | -0.10 | 0.06 | 0.08 | 1.346 | 0.797 | 92.84 | 12.3 |
| 12.0 | 0.72 | 0.93 | 1.09 | 0.04 | -0.08 | 0.02 | 2.34 | 2.09 | 2.29 | 0.12 | 0.07 | 0.11 | 1.291 | 0.867 | 105.48 | 14.0 |
| 12.5 | 0.54 | 0.86 | 0.82 | 0.04 | -0.09 | -0.09 | 2.13 | 2.09 | 2.18 | -0.01 | 0.01 | -0.02 | 1.224 | 0.872 | 110.49 | 14.3 |
| 13.0 | 0.48 | 0.86 | 0.46 | 0.09 | -0.03 | 0.01 | 1.89 | 1.97 | 2.03 | 0.03 | 0.01 | -0.15 | 1.151 | 0.853 | 112.35 | 14.1 |
| 13.5 | 0.51 | 0.72 | 0.43 | 0.09 | -0.07 | 0.00 | 1.61 | 1.82 | 1.96 | 0.08 | -0.01 | -0.06 | 1.103 | 0.815 | 111.52 | 13.3 |
| 14.0 | 0.44 | 0.62 | 0.28 | 0.02 | -0.05 | 0.08 | 1.52 | 1.77 | 1.63 | 0.08 | -0.03 | -0.02 | 1.035 | 0.793 | 112.48 | 13.3 |
| 14.5 | 0.43 | 0.38 | 0.31 | -0.03 | 0.03 | 0.01 | 1.43 | 1.67 | 1.38 | 0.04 | -0.02 | -0.01 | 0.977 | 0.764 | 112.24 | 13.0 |
| 15.0 | 0.42 | 0.28 | 0.44 | -0.05 | 0.01 | 0.02 | 1.36 | 1.46 | 1.21 | 0.01 | -0.01 | -0.02 | 0.942 | 0.712 | 108.26 | 11.9 |
| 15.5 | 0.51 | 0.44 | 0.60 | -0.03 | 0.00 | 0.08 | 1.28 | 1.28 | 1.20 | -0.02 | 0.01 | -0.02 | 0.968 | 0.647 | 101.70 | 9.8 |
| 16.0 | 0.55 | 0.77 | 0.81 | 0.15 | -0.06 | 0.21 | 1.61 | 1.84 | 1.59 | 0.03 | -0.07 | 0.19 | 1.126 | 0.746 | 120.95 | 11.5 |
| 16.5 | 0.26 | 0.17 | 0.27 | -0.08 | 0.09 | 0.00 | 1.19 | 1.08 | 1.05 | -0.01 | 0.00 | 0.04 | 0.827 | 0.671 | 112.19 | 12.8 |
| 17.0 | 0.23 | 0.30 | 0.36 | -0.05 | 0.02 | 0.00 | 1.10 | 1.05 | 1.07 | -0.05 | 0.01 | 0.00 | 0.840 | 0.638 | 110.01 | 11.5 |
| 17.5 | 0.37 | 0.30 | 0.41 | -0.03 | 0.03 | 0.00 | 1.01 | 1.03 | 0.99 | -0.04 | 0.04 | 0.07 | 0.847 | 0.597 | 105.87 | 10.1 |
| 18.0 | 0.26 | 0.30 | 0.41 | 0.02 | -0.01 | -0.02 | 0.99 | 0.91 | 0.98 | -0.03 | 0.01 | -0.01 | 0.819 | 0.586 | 107.00 | 10.4 |
| 18.5 | 0.26 | 0.41 | 0.41 | 0.01 | 0.01 | -0.05 | 0.88 | 0.89 | 1.00 | -0.06 | 0.02 | 0.00 | 0.823 | 0.561 | 105.15 | 9.6 |
| 19.0 | 0.34 | 0.41 | 0.32 | -0.01 | 0.01 | 0.00 | 0.81 | 0.83 | 0.91 | -0.02 | 0.02 | -0.03 | 0.800 | 0.532 | 102.48 | 9.2 |
| 19.5 | 0.35 | 0.44 | 0.32 | 0.04 | 0.02 | 0.01 | 0.78 | 0.82 | 0.82 | -0.05 | 0.04 | -0.03 | 0.793 | 0.508 | 100.35 | 8.7 |
| 20.0 | 0.31 | 0.39 | 0.33 | 0.04 | -0.01 | 0.05 | 0.79 | 0.84 | 0.75 | -0.04 | 0.05 | -0.02 | 0.777 | 0.510 | 103.39 | 9.1 |
| 20.5 | 0.30 | 0.32 | 0.33 | 0.04 | -0.01 | 0.04 | 0.72 | 0.83 | 0.72 | -0.04 | 0.04 | -0.04 | 0.755 | 0.501 | 104.06 | 9.3 |
| 21.0 | 0.30 | 0.36 | 0.36 | 0.05 | -0.03 | -0.01 | 0.75 | 0.75 | 0.71 | 0.00 | 0.01 | -0.02 | 0.760 | 0.484 | 103.03 | 8.8 |
| 21.5 | 0.29 | 0.29 | 0.35 | 0.02 | -0.03 | 0.06 | 0.62 | 0.65 | 0.63 | -0.03 | 0.04 | -0.02 | 0.713 | 0.446 | 97.18 | 9.0 |
| 22.0 | 0.32 | 0.33 | 0.34 | 0.01 | -0.03 | 0.02 | 0.55 | 0.59 | 0.60 | -0.01 | 0.00 | 0.01 | 0.706 | 0.408 | 91.07 | 8.2 |
| 22.5 | 0.34 | 0.37 | 0.40 | 0.03 | -0.03 | 0.03 | 0.53 | 0.53 | 0.56 | -0.01 | -0.01 | 0.02 | 0.716 | 0.378 | 86.20 | 7.3 |
| 23.0 | 0.39 | 0.37 | 0.37 | 0.02 | -0.02 | 0.01 | 0.50 | 0.53 | 0.53 | 0.00 | 0.01 | 0.02 | 0.715 | 0.365 | 85.08 | 7.0 |
| 23.5 | 0.41 | 0.38 | 0.41 | 0.02 | -0.01 | 0.01 | 0.45 | 0.50 | 0.51 | 0.01 | -0.01 | 0.02 | 0.720 | 0.338 | 80.55 | 6.3 |
| 24.0 | 0.44 | 0.44 | 0.43 | 0.02 | -0.01 | 0.00 | 0.48 | 0.50 | 0.48 | 0.00 | -0.01 | 0.00 | 0.737 | 0.329 | 80.11 | 5.7 |

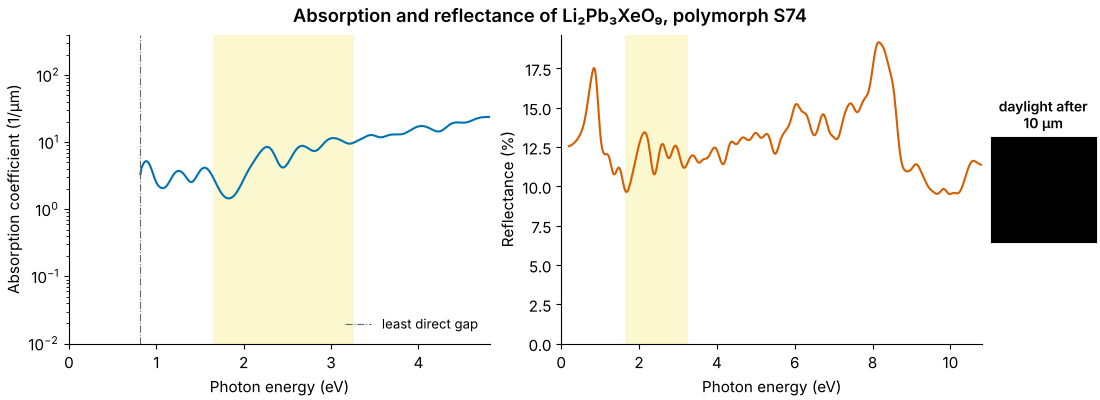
The absorption coefficient of the mean permittivity (left), and the reflectance face on as a mean over polarisations, smoothed by 0.05 eV (middle), moved up by 0.56 eV to HSE06's gap. Yellow marks the visible range. The square is the colour of daylight after 10 µm of the crystal, with no loss to reflection.

Daylight that has passed 10 µm of the crystal has the CIELAB coordinates L* 0, a* 0, b* 0, which is black. With no shift it has L* 0, a* 0, b* 0, which is black. Daylight and the eye are the CIE's standards, D65 and the observer of 1931.

These are the most prominent peaks of the mean ε₂ between bands below 11 eV, after smoothing by 0.1 eV. The shares are those of the transitions within 0.25 eV of each, by the shells on which they start and end.

| Energy (eV) | ε₂ | Largest shares |
| --- | --- | --- |
| 0.92 | 1.43 | O p → O p 71% and Pb s → O p 11% |
| 2.24 | 1.22 | O p → O p 76% |
| 8.10 | 3.40 | O p → O p 38%, O p → Pb p 17% and O p → Pb s 9% |

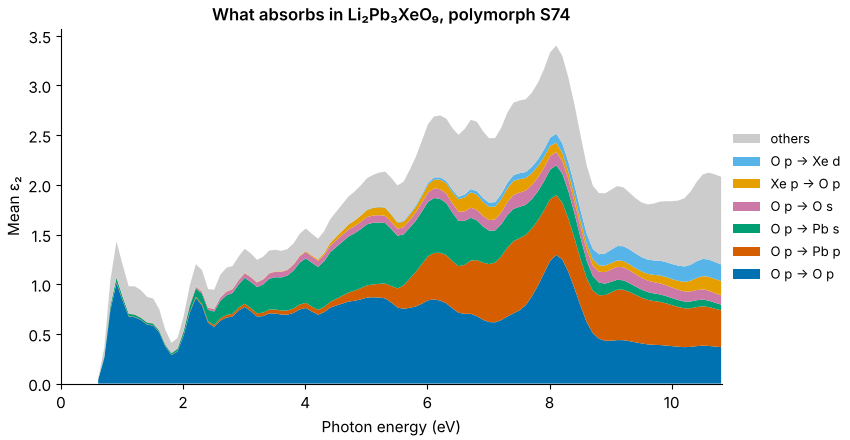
The mean ε₂, moved up by 0.56 eV to HSE06's gap, smoothed by 0.1 eV and split by the shells on which its transitions start and end. The shares are those at the coarser mesh's points, by the states' weights in the atoms' spheres.

### Energy loss and films

A fast electron loses energy in proportion to −Im(1/ε), which peaks at a plasmon, where ε₁ passes through zero. A peak at which ε₁ stays far from zero comes from transitions between bands, and the main plasmon can lie above the range shown. Local fields, which are left out, move such peaks, and transitions above 30 eV count here only by their static part.

A free-standing film of thickness d passes the share |(1 − r²) e^(iδ) / (1 − r² e^(2iδ))|² of the light, with r = (√ε − 1)/(√ε + 1) and δ = 2π √ε d/λ. The table gives it in %, for the mean permittivity.

| Wavelength (nm) | 50 nm | 200 nm | 1000 nm |
| --- | --- | --- | --- |
| 193 | 8.8 | 0.0 | 0.0 |
| 248 | 21.6 | 0.3 | 0.0 |
| 355 | 39.5 | 6.5 | 0.0 |
| 405 | 40.6 | 8.5 | 0.0 |
| 486 | 47.7 | 22.5 | 0.2 |
| 589 | 50.2 | 25.7 | 0.6 |
| 656 | 65.4 | 56.5 | 16.0 |
| 1064 | 68.1 | 46.8 | 4.7 |
| 1550 | 81.9 | 53.8 | 89.1 |
| 2500 | 95.1 | 64.2 | 70.7 |

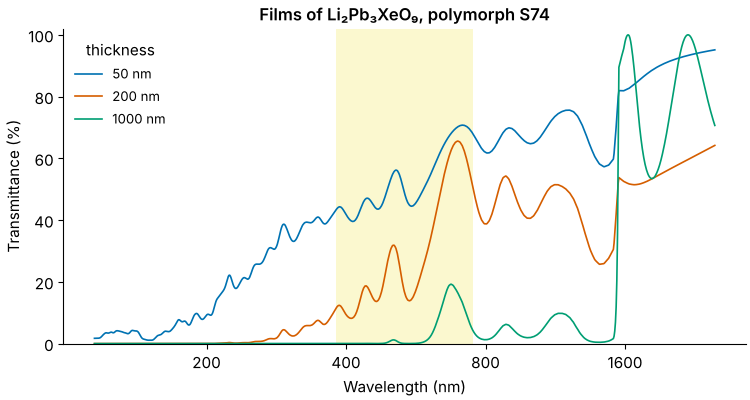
The transmittance of free-standing films of fine grains, with their interference fringes, moved up by 0.56 eV to HSE06's gap. Yellow marks the visible range.

### Refractive index

Under the gap the principal indices are the roots of the tensor's eigenvalues, and the birefringence is the greatest less the least. The lattice's part, which lowers the index in the infrared, is left out.

| Wavelength (nm) | Least | Middle | Greatest | Mean | Birefringence |
| --- | --- | --- | --- | --- | --- |
| 2500 | 2.002 | 2.084 | 2.362 | 2.150 | 0.360 |
| 5000 | 1.986 | 2.057 | 2.258 | 2.100 | 0.272 |

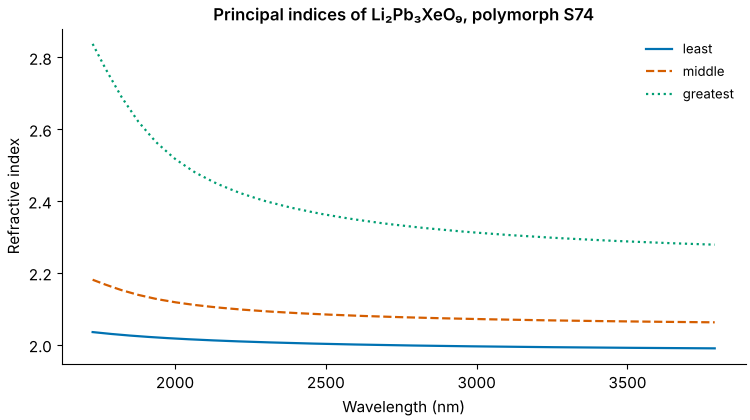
The three principal refractive indices where the crystal doesn't absorb by direct transitions, moved up by 0.56 eV to HSE06's gap. The lattice's part is left out.

Up to 0.61 eV the mean permittivity fits Sellmeier's form n² = 3.8255 + 0.5496 λ²/(λ² − 2.05983), with λ in µm, and misses by 1.6e-03 as a root mean square. From it come the group index, n − λ dn/dλ, and the dispersion of the group velocity, λ³/(2πc²) d²n/dλ². The lattice's part, which turns the dispersion negative in the infrared, is left out.

| Wavelength (nm) | Index | Group index | Dispersion (fs²/mm) |
| --- | --- | --- | --- |
| 2500 | 2.155 | 2.342 | 4039 |

### As a solar absorber

A film of thickness d with a mirror behind it absorbs the share 1 − exp(−2αd) of each energy in the standard spectrum AM1.5G (ASTM G173, 1000 W/m²), which gives its short-circuit current J. Its dark current is taken as the emission of a perfect absorber with its gap of 0.7898 eV, without spin–orbit coupling, at 300 K: J₀ = 2πq (kT)³ (x² + 2x + 2) exp(−x)/(h³c²) = 1.47e-08 mA/cm², with q the electron's charge and x the gap over kT. So a weak edge lowers the current, and isn't allowed to raise the open-circuit voltage, V = kT ln(J/J₀ + 1)/q. The efficiency is the greatest power on the diode's curve, J × V × the fill factor, over the sunlight's. All the sunlight above the gap would give 55.1 mA/cm² and 25.8%, which is Shockley and Queisser's limit. Defects, reflection and transport are left out.

| Thickness (nm) | J (mA/cm²) | Share of the light above the gap (%) | V (V) | Fill factor | Efficiency (%) |
| --- | --- | --- | --- | --- | --- |
| 50 | 16.77 | 30 | 0.539 | 0.814 | 7.4 |
| 100 | 27.25 | 49 | 0.552 | 0.817 | 12.3 |
| 200 | 39.05 | 71 | 0.561 | 0.819 | 17.9 |
| 500 | 50.21 | 91 | 0.567 | 0.820 | 23.4 |
| 1000 | 52.95 | 96 | 0.569 | 0.821 | 24.7 |
| 2000 | 53.33 | 97 | 0.569 | 0.821 | 24.9 |
| 5000 | 53.34 | 97 | 0.569 | 0.821 | 24.9 |

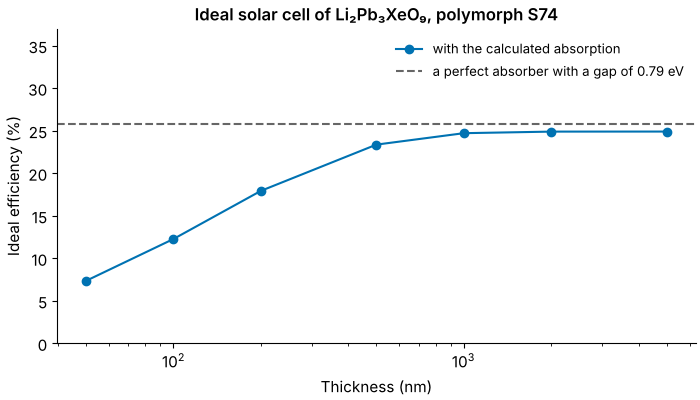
An ideal solar cell's efficiency against the film's thickness, with two passes of the light and a perfect absorber's dark current.

### Error bars

Each value was found again from the coarser mesh's spectrum, and with the gap raised by its own error bar. Its error bar is the root of the sum of the two changes' squares. That covers the sampling of the Brillouin zone alone, and not along a₃, where both meshes have the same count. The last column has each value with r²SCAN+rVV10's own gap, and so shows how much it hangs on the functional. Neither covers excitons, local fields or the lattice's motion.

|  | Finer mesh | Coarser mesh | Gap raised by its error bar | ± | With no shift |
| --- | --- | --- | --- | --- | --- |
| Mean electronic permittivity after the shift | 4.373 | 4.354 | 4.367 | 0.019 | 5.556 |
| Least principal permittivity | 3.926 | 3.833 | 3.923 | 0.093 | 4.459 |
| Greatest principal permittivity | 4.992 | 5.118 | 4.983 | 0.127 | 7.256 |
| Mean index at 2500 nm | 2.1496 | 2.1503 | 2.1473 | 0.0024 | – |
| Birefringence at 2500 nm without local fields | 0.3596 | 0.4496 | 0.3562 | 0.0900 | – |
| Energy at which absorption first reaches 1 per µm (eV) | 0.818 | 0.818 | 0.825 | 0.007 | 0.258 |
| Absorption 0.5 eV above the least direct gap (1/µm) | 3.30 | 3.18 | 3.32 | 0.13 | 1.82 |
| Absorption 1 eV above the least direct gap (1/µm) | 1.46 | 1.38 | 1.47 | 0.08 | 0.98 |
| Ideal solar efficiency of a 500 nm film (%) | 23.37 | 23.26 | 23.46 | 0.14 | – |
| Ideal solar efficiency of a 2 µm film (%) | 24.90 | 24.90 | 25.03 | 0.13 | – |
| Solar limit of a perfect absorber with the same gap (%) | 25.77 | 25.77 | 25.86 | 0.08 | – |
| Reflectance at 589 nm (%) | 13.46 | 11.55 | 13.43 | 1.91 | 12.98 |

The error bar of HSE06's gaps is the 0.0049 eV between its two meshes, and covers the mesh alone.

### Limits

The shift rests on HSE06. Another hybrid can give another gap, which the error bars don't cover.

Local fields differ between the axes, so they can change the birefringence by far more than its error bar here. A self-consistent response to a field includes them, and this spectrum doesn't.

Gaussians at a few k-points give the absorption just above the edge as separate bumps, and what they spill under the least direct gap is cut from ε₂ but kept in ε₁. So the onset and any thin film's efficiency are rough.

Transitions within an open shell (d–d or f–f), which are weak but can set a crystal's colour, aren't described by independent electrons. Nor are the multiplets and the pull of a hole left in such a shell, so an edge that starts on one is rough.

Further known sources of error: the limited number of empty bands.
